# Ion migration: Ta4Se3O19, polymorph S1

The nominal charges in Ta4Se3O19 are Ta +5, Se +6 and O -2.

Barriers to a vacancy's hops by the climbing-image nudged elastic band, in a learned interatomic potential that is given the cell's charge. It asks whether any ion moves easily enough to conduct. Only single vacancies are followed. Interstitials, the cost of making a vacancy, its trapping by dopants, grain boundaries and electronic conduction are left out, and the nuclei are classical. No run with vacancies was made. No barrier was checked in DFT.

## The cell

The hops below are between the numbered atoms of the cell as the potential relaxed it.

Relaxed again in the learned potential, the cell has 26 atoms, with a = 7.083, b = 7.103 and c = 8.212 Å, α = 74.4°, β = 88.8° and γ = 63.7°. Its volume is 13.631 Å³ per atom, 0.4% less than in r²SCAN+rVV10. This is the smallest cell with its shortest edges, and all directions below refer to it.

| Atom | Element | x | y | z |
| --- | --- | --- | --- | --- |
| 1 | O | 0.2680 | 0.0764 | 0.1835 |
| 2 | O | 0.8841 | 0.1559 | 0.1024 |
| 3 | O | 0.5914 | 0.9876 | 0.9906 |
| 4 | O | 0.4877 | 0.9852 | 0.6703 |
| 5 | O | 0.4283 | 0.6808 | 0.1277 |
| 6 | O | 0.1500 | 0.3369 | 0.5560 |
| 7 | O | 0.1799 | 0.0828 | 0.8624 |
| 8 | O | 0.7643 | 0.1444 | 0.7118 |
| 9 | O | 0.9081 | 0.7429 | 0.6267 |
| 10 | O | 0.0124 | 0.7915 | 0.9559 |
| 11 | O | 0.6547 | 0.9145 | 0.3300 |
| 12 | O | 0.2875 | 0.4599 | 0.8076 |
| 13 | O | 0.7116 | 0.2618 | 0.3866 |
| 14 | O | 0.4632 | 0.3202 | 0.1228 |
| 15 | O | 0.7052 | 0.5324 | 0.5546 |
| 16 | O | 0.3666 | 0.5829 | 0.7857 |
| 17 | O | 0.7462 | 0.5888 | 0.9230 |
| 18 | O | 0.0928 | 0.7372 | 0.3100 |
| 19 | O | 0.8661 | 0.5241 | 0.2507 |
| 20 | Se | 0.6031 | 0.3599 | 0.5480 |
| 21 | Se | 0.2246 | 0.0671 | 0.6654 |
| 22 | Se | 0.4992 | 0.0700 | 0.1528 |
| 23 | Ta | 0.6996 | 0.4346 | 0.1400 |
| 24 | Ta | 0.1313 | 0.8980 | 0.0904 |
| 25 | Ta | 0.9203 | 0.6208 | 0.4317 |
| 26 | Ta | 0.7770 | 0.8390 | 0.8056 |

## Hops of an O vacancy

Taking out one O ion leaves a cell of charge +2, by the nominal charges, and that was given to the potential. The box was 2×2×2 cells, with 208 sites and a width of 12.2 Å. All energies are differences at one charge. In P1 the cell's 19 O sites are of 19 kinds, with 565 distinct hops of up to 6.5 Å. The shortest, and any others needed to join the sites, were calculated, 48 in all. A longer hop, or a way through another element's sites, can be easier, so the barriers below are upper bounds in that respect.

For each hop both ends were relaxed, and a band of seven images between them was relaxed with its highest image climbing to the saddle, until no nudged force was over 0.03 eV/Å. Each band follows, with the moving ion's fractional coordinates. Energies are measured from the lowest point of all the bands, which is the vacancy's lowest form and can lie between two sites. A band can settle on a ridge or fail to converge, so those that failed, and those within 0.25 eV of the highest crossing, were tried twice more from other starts. The lowest is kept.

In hop 6 the ends merged: once they were relaxed, no atom differed by 0.5 Å between them. There is then no real hop, since the two sites share one split vacancy, and such a pair counts as joined.

Hop 3 takes the ion from the site of atom 6 in cell [0 1 0] to that of atom 4. At the highest image its neighbours are Se at 1.61, O at 2.60, O at 2.70, Se at 2.83, O at 2.93, O at 3.05 Å. The tries that converged had saddles at 1.575, 1.575 and 1.575 eV.

| Path (Å) | x | y | z | Energy (eV) |
| --- | --- | --- | --- | --- |
| 0.00 | 0.088 | 1.329 | 0.561 | 0.487 |
| 0.82 | 0.131 | 1.326 | 0.554 | 0.838 |
| 1.66 | 0.164 | 1.342 | 0.546 | 0.872 |
| 2.52 | 0.191 | 1.332 | 0.538 | 0.681 |
| 3.35 | 0.243 | 1.274 | 0.539 | 1.258 |
| 4.17 | 0.318 | 1.173 | 0.561 | 1.575 |
| 4.82 | 0.375 | 1.106 | 0.591 | 1.518 |
| 5.47 | 0.427 | 1.054 | 0.629 | 1.345 |
| 6.12 | 0.456 | 1.036 | 0.650 | 1.221 |

Hop 4 takes the ion from the site of atom 15 in cell [0 0 0] to that of atom 8. At the highest image its neighbours are Se at 1.61, O at 2.56, O at 2.78, O at 3.07, O at 3.07, O at 3.09 Å. The tries that converged had saddles at 1.212, 1.210 and 1.207 eV.

| Path (Å) | x | y | z | Energy (eV) |
| --- | --- | --- | --- | --- |
| 0.00 | 0.658 | 0.582 | 0.522 | 0.227 |
| 0.48 | 0.671 | 0.552 | 0.536 | 0.307 |
| 0.97 | 0.681 | 0.523 | 0.559 | 0.729 |
| 1.46 | 0.693 | 0.497 | 0.581 | 0.987 |
| 1.95 | 0.712 | 0.437 | 0.618 | 1.147 |
| 2.43 | 0.720 | 0.375 | 0.653 | 1.207 |
| 3.06 | 0.735 | 0.289 | 0.690 | 1.114 |
| 3.67 | 0.749 | 0.207 | 0.712 | 0.779 |
| 4.27 | 0.759 | 0.149 | 0.722 | 0.521 |

Hop 5 takes the ion from the site of atom 13 in cell [0 0 0] to that of atom 8. At the highest image its neighbours are Se at 1.61, O at 2.59, O at 2.82, O at 2.83, O at 2.92, O at 3.03 Å. The tries that converged had saddles at 1.044, 1.043 and 1.040 eV.

| Path (Å) | x | y | z | Energy (eV) |
| --- | --- | --- | --- | --- |
| 0.00 | 0.688 | 0.275 | 0.398 | 0.226 |
| 0.46 | 0.690 | 0.270 | 0.406 | 0.278 |
| 0.91 | 0.694 | 0.250 | 0.437 | 0.658 |
| 1.37 | 0.703 | 0.227 | 0.472 | 0.966 |
| 1.82 | 0.722 | 0.202 | 0.514 | 1.040 |
| 2.48 | 0.742 | 0.172 | 0.587 | 0.871 |
| 3.14 | 0.758 | 0.157 | 0.643 | 0.618 |
| 3.81 | 0.777 | 0.151 | 0.643 | 0.333 |
| 4.48 | 0.797 | 0.140 | 0.649 | 0.219 |

Hop 7 takes the ion from the site of atom 2 in cell [−1 0 0] to that of atom 1. At the highest image its neighbours are Ta at 2.00, Ta at 2.23, O at 2.37, O at 2.66, O at 2.74, O at 2.79 Å. The tries that converged had saddles at 2.352 and 2.392 eV.

| Path (Å) | x | y | z | Energy (eV) |
| --- | --- | --- | --- | --- |
| 0.00 | -0.059 | 0.151 | 0.119 | 1.716 |
| 0.75 | -0.016 | 0.151 | 0.132 | 1.840 |
| 1.50 | 0.017 | 0.153 | 0.142 | 2.143 |
| 2.25 | 0.040 | 0.156 | 0.149 | 2.295 |
| 3.00 | 0.051 | 0.153 | 0.165 | 2.352 |
| 3.72 | 0.142 | 0.130 | 0.165 | 2.242 |
| 4.42 | 0.223 | 0.103 | 0.165 | 0.417 |
| 5.12 | 0.236 | 0.093 | 0.169 | 0.177 |
| 5.82 | 0.244 | 0.085 | 0.172 | 0.008 |

Hop 9 takes the ion from the site of atom 7 in cell [0 1 0] to that of atom 4. At the highest image its neighbours are Se at 1.60, O at 2.54, O at 2.69, Ta at 2.83, O at 2.84, O at 2.95 Å. The tries that converged had saddles at 1.177, 1.179 and 1.177 eV.

| Path (Å) | x | y | z | Energy (eV) |
| --- | --- | --- | --- | --- |
| 0.00 | 0.190 | 1.056 | 0.856 | 0.488 |
| 0.49 | 0.219 | 1.020 | 0.843 | 0.540 |
| 0.99 | 0.252 | 0.988 | 0.814 | 0.764 |
| 1.50 | 0.285 | 0.967 | 0.777 | 0.968 |
| 2.02 | 0.323 | 0.950 | 0.738 | 1.100 |
| 2.54 | 0.368 | 0.939 | 0.706 | 1.177 |
| 2.92 | 0.403 | 0.935 | 0.688 | 1.146 |
| 3.31 | 0.433 | 0.936 | 0.672 | 1.105 |
| 3.71 | 0.452 | 0.943 | 0.663 | 1.101 |

Hop 10 takes the ion from the site of atom 7 in cell [0 0 0] to that of atom 6. At the highest image its neighbours are Se at 1.60, O at 2.61, O at 2.79, O at 2.81, O at 2.90, O at 3.22 Å. The tries that converged had saddles at 2.056, 2.055 and 2.053 eV.

| Path (Å) | x | y | z | Energy (eV) |
| --- | --- | --- | --- | --- |
| 0.00 | 0.190 | 0.060 | 0.873 | 1.219 |
| 0.85 | 0.200 | 0.042 | 0.865 | 1.340 |
| 1.72 | 0.186 | 0.054 | 0.849 | 1.556 |
| 2.59 | 0.162 | 0.096 | 0.812 | 1.843 |
| 3.46 | 0.134 | 0.181 | 0.731 | 2.053 |
| 4.01 | 0.126 | 0.234 | 0.673 | 1.963 |
| 4.57 | 0.125 | 0.283 | 0.616 | 1.614 |
| 5.14 | 0.136 | 0.321 | 0.564 | 1.201 |
| 5.72 | 0.159 | 0.334 | 0.531 | 1.100 |

Hop 11 takes the ion from the site of atom 11 in cell [0 −1 0] to that of atom 1. At the highest image its neighbours are Se at 1.64, O at 2.66, O at 2.69, O at 2.82, Ta at 3.17, O at 3.18 Å.

| Path (Å) | x | y | z | Energy (eV) |
| --- | --- | --- | --- | --- |
| 0.00 | 0.653 | -0.079 | 0.329 | 1.715 |
| 0.97 | 0.641 | -0.079 | 0.329 | 1.735 |
| 1.94 | 0.630 | -0.081 | 0.327 | 0.401 |
| 2.89 | 0.651 | -0.080 | 0.319 | 0.000 |
| 3.84 | 0.552 | -0.050 | 0.303 | 0.771 |
| 4.80 | 0.429 | -0.010 | 0.281 | 2.655 |
| 5.30 | 0.370 | 0.010 | 0.253 | 2.379 |
| 5.80 | 0.319 | 0.033 | 0.219 | 2.002 |
| 6.30 | 0.279 | 0.064 | 0.191 | 1.881 |

Hop 12 takes the ion from the site of atom 14 in cell [0 0 1] to that of atom 12. At the highest image its neighbours are Se at 1.63, Ta at 2.19, O at 2.49, O at 2.54, O at 2.62, O at 2.64 Å.

| Path (Å) | x | y | z | Energy (eV) |
| --- | --- | --- | --- | --- |
| 0.00 | 0.462 | 0.326 | 1.099 | 3.098 |
| 1.51 | 0.461 | 0.325 | 1.104 | 3.119 |
| 2.29 | 0.432 | 0.348 | 1.057 | 2.734 |
| 3.06 | 0.448 | 0.337 | 1.078 | 1.947 |
| 3.82 | 0.399 | 0.394 | 1.021 | 2.013 |
| 4.58 | 0.385 | 0.446 | 0.954 | 1.714 |
| 5.34 | 0.408 | 0.442 | 0.911 | 1.563 |
| 6.10 | 0.368 | 0.438 | 0.881 | 1.399 |
| 6.85 | 0.293 | 0.441 | 0.850 | 1.315 |

Hop 14 takes the ion from the site of atom 15 in cell [0 0 0] to that of atom 13. At the highest image its neighbours are Se at 1.60, O at 2.48, O at 2.56, Ta at 2.62, O at 2.71, Ta at 2.99 Å. The tries that converged had saddles at 1.265 and 1.268 eV.

| Path (Å) | x | y | z | Energy (eV) |
| --- | --- | --- | --- | --- |
| 0.00 | 0.636 | 0.571 | 0.548 | 0.581 |
| 0.39 | 0.633 | 0.563 | 0.524 | 0.607 |
| 0.78 | 0.630 | 0.548 | 0.499 | 0.693 |
| 1.18 | 0.623 | 0.529 | 0.473 | 0.863 |
| 1.57 | 0.615 | 0.504 | 0.449 | 1.116 |
| 1.95 | 0.608 | 0.474 | 0.428 | 1.265 |
| 2.66 | 0.612 | 0.400 | 0.406 | 0.928 |
| 3.36 | 0.645 | 0.316 | 0.402 | 0.620 |
| 4.04 | 0.688 | 0.248 | 0.402 | 0.519 |

Hop 18 takes the ion from the site of atom 15 in cell [0 0 0] to that of atom 9. At the highest image its neighbours are Ta at 1.84, Se at 2.53, O at 2.55, O at 2.69, O at 2.71, Ta at 2.74 Å. The tries that converged had saddles at 2.455, 2.454 and 2.456 eV.

| Path (Å) | x | y | z | Energy (eV) |
| --- | --- | --- | --- | --- |
| 0.00 | 0.739 | 0.530 | 0.549 | 0.997 |
| 0.78 | 0.747 | 0.531 | 0.555 | 1.096 |
| 1.57 | 0.755 | 0.534 | 0.562 | 1.210 |
| 2.37 | 0.779 | 0.552 | 0.582 | 1.623 |
| 3.16 | 0.814 | 0.614 | 0.602 | 2.454 |
| 3.91 | 0.841 | 0.666 | 0.623 | 1.706 |
| 4.67 | 0.873 | 0.699 | 0.626 | 1.118 |
| 5.43 | 0.883 | 0.712 | 0.627 | 0.703 |
| 6.20 | 0.894 | 0.732 | 0.626 | 0.521 |

Hop 19 takes the ion from the site of atom 12 in cell [1 0 0] to that of atom 9. At the highest image its neighbours are Ta at 2.01, Ta at 2.20, O at 2.30, O at 2.64, O at 2.73, O at 2.79 Å.

| Path (Å) | x | y | z | Energy (eV) |
| --- | --- | --- | --- | --- |
| 0.00 | 1.025 | 0.681 | 0.673 | 0.995 |
| 0.44 | 1.011 | 0.694 | 0.666 | 1.035 |
| 0.89 | 1.002 | 0.696 | 0.663 | 1.315 |
| 1.33 | 0.964 | 0.711 | 0.651 | 2.548 |
| 1.78 | 0.925 | 0.730 | 0.638 | 3.514 |
| 2.20 | 0.919 | 0.730 | 0.638 | 3.494 |
| 2.61 | 0.921 | 0.727 | 0.640 | 3.496 |
| 3.03 | 0.920 | 0.734 | 0.633 | 3.093 |
| 3.45 | 0.919 | 0.740 | 0.630 | 3.063 |

Hop 20 takes the ion from the site of atom 5 in cell [0 −1 0] to that of atom 1. At the highest image its neighbours are Ta at 1.92, Ta at 2.11, Se at 2.55, O at 2.64, O at 2.69, O at 2.71 Å. The tries that converged had saddles at 2.101 and 2.098 eV.

| Path (Å) | x | y | z | Energy (eV) |
| --- | --- | --- | --- | --- |
| 0.00 | 0.424 | -0.298 | 0.137 | 1.716 |
| 0.67 | 0.423 | -0.301 | 0.140 | 1.919 |
| 1.32 | 0.424 | -0.293 | 0.144 | 2.098 |
| 2.09 | 0.423 | -0.223 | 0.159 | 0.638 |
| 2.87 | 0.435 | -0.239 | 0.164 | 0.009 |
| 3.66 | 0.418 | -0.213 | 0.170 | 0.118 |
| 4.42 | 0.388 | -0.161 | 0.182 | 0.386 |
| 5.17 | 0.352 | -0.100 | 0.193 | 0.635 |
| 5.92 | 0.316 | -0.029 | 0.195 | 0.739 |

Hop 21 takes the ion from the site of atom 19 in cell [0 0 1] to that of atom 17. At the highest image its neighbours are Ta at 1.79, O at 2.70, O at 2.72, O at 2.73, O at 2.87, O at 2.88 Å. The tries that converged had saddles at 2.006, 2.006 and 2.006 eV.

| Path (Å) | x | y | z | Energy (eV) |
| --- | --- | --- | --- | --- |
| 0.00 | 0.847 | 0.521 | 1.253 | 0.962 |
| 0.57 | 0.850 | 0.535 | 1.233 | 1.062 |
| 1.13 | 0.850 | 0.548 | 1.190 | 1.625 |
| 1.67 | 0.844 | 0.560 | 1.132 | 2.006 |
| 2.14 | 0.829 | 0.577 | 1.082 | 1.689 |
| 2.61 | 0.813 | 0.589 | 1.034 | 0.943 |
| 3.09 | 0.799 | 0.588 | 0.996 | 0.485 |
| 3.57 | 0.786 | 0.585 | 0.969 | 0.283 |
| 4.05 | 0.778 | 0.584 | 0.950 | 0.223 |

Hop 24 takes the ion from the site of atom 11 in cell [0 0 0] to that of atom 9. At the highest image its neighbours are Ta at 1.95, O at 2.31, O at 2.61, O at 2.63, O at 2.73, Se at 2.78 Å. The tries that converged had saddles at 3.874, 3.874 and 3.876 eV.

| Path (Å) | x | y | z | Energy (eV) |
| --- | --- | --- | --- | --- |
| 0.00 | 0.679 | 0.892 | 0.327 | 0.993 |
| 0.67 | 0.682 | 0.896 | 0.339 | 1.098 |
| 1.34 | 0.712 | 0.886 | 0.398 | 2.691 |
| 2.02 | 0.765 | 0.847 | 0.467 | 3.874 |
| 2.55 | 0.791 | 0.825 | 0.513 | 3.797 |
| 3.10 | 0.811 | 0.806 | 0.559 | 3.244 |
| 3.64 | 0.841 | 0.785 | 0.587 | 2.437 |
| 4.20 | 0.874 | 0.764 | 0.606 | 1.975 |
| 4.76 | 0.897 | 0.749 | 0.617 | 1.880 |

Hop 27 takes the ion from the site of atom 15 in cell [0 0 0] to that of atom 11. At the highest image its neighbours are Ta at 1.80, O at 2.62, O at 2.69, Se at 2.74, O at 2.94, Se at 2.95 Å. The tries that converged had saddles at 3.387 and 3.376 eV.

| Path (Å) | x | y | z | Energy (eV) |
| --- | --- | --- | --- | --- |
| 0.00 | 0.700 | 0.546 | 0.549 | 1.881 |
| 0.95 | 0.655 | 0.599 | 0.501 | 2.210 |
| 1.92 | 0.637 | 0.702 | 0.446 | 3.376 |
| 2.34 | 0.624 | 0.751 | 0.414 | 3.142 |
| 2.76 | 0.616 | 0.800 | 0.380 | 1.856 |
| 3.16 | 0.621 | 0.841 | 0.357 | 0.932 |
| 3.54 | 0.634 | 0.869 | 0.349 | 0.643 |
| 3.90 | 0.645 | 0.890 | 0.344 | 0.536 |
| 4.25 | 0.653 | 0.901 | 0.338 | 0.521 |

Hop 28 takes the ion from the site of atom 18 in cell [0 0 0] to that of atom 5. At the highest image its neighbours are Ta at 1.78, O at 2.77, O at 2.79, O at 2.96, O at 2.97, O at 3.11 Å. The tries that converged had saddles at 1.935, 1.930 and 1.927 eV.

| Path (Å) | x | y | z | Energy (eV) |
| --- | --- | --- | --- | --- |
| 0.00 | 0.097 | 0.734 | 0.298 | 0.738 |
| 0.49 | 0.107 | 0.730 | 0.297 | 0.791 |
| 0.96 | 0.117 | 0.724 | 0.294 | 0.911 |
| 1.41 | 0.143 | 0.713 | 0.286 | 1.242 |
| 1.85 | 0.187 | 0.707 | 0.269 | 1.767 |
| 2.29 | 0.234 | 0.702 | 0.250 | 1.927 |
| 2.91 | 0.303 | 0.693 | 0.216 | 1.717 |
| 3.55 | 0.365 | 0.687 | 0.176 | 1.209 |
| 4.19 | 0.393 | 0.693 | 0.143 | 1.034 |

Hop 30 takes the ion from the site of atom 18 in cell [1 −1 0] to that of atom 2. At the highest image its neighbours are Ta at 1.78, O at 2.63, O at 2.70, O at 2.80, O at 2.93, O at 2.95 Å. The tries that converged had saddles at 1.875, 1.875 and 1.874 eV.

| Path (Å) | x | y | z | Energy (eV) |
| --- | --- | --- | --- | --- |
| 0.00 | 1.081 | -0.254 | 0.305 | 0.005 |
| 0.78 | 1.071 | -0.241 | 0.304 | 0.198 |
| 1.57 | 1.060 | -0.225 | 0.298 | 0.456 |
| 2.36 | 1.048 | -0.209 | 0.290 | 0.808 |
| 3.18 | 1.034 | -0.192 | 0.282 | 1.006 |
| 4.01 | 0.997 | -0.141 | 0.259 | 1.297 |
| 4.84 | 0.967 | -0.041 | 0.211 | 1.874 |
| 5.72 | 0.923 | 0.073 | 0.161 | 1.389 |
| 6.59 | 0.902 | 0.131 | 0.123 | 1.034 |

Hop 31 takes the ion from the site of atom 8 in cell [0 1 0] to that of atom 4. At the highest image its neighbours are Se at 1.85, Ta at 2.02, Se at 2.38, O at 2.51, O at 2.59, O at 2.78 Å. The tries that converged had saddles at 1.473, 1.473 and 1.471 eV.

| Path (Å) | x | y | z | Energy (eV) |
| --- | --- | --- | --- | --- |
| 0.00 | 0.665 | 1.144 | 0.700 | 0.487 |
| 0.54 | 0.633 | 1.143 | 0.691 | 0.529 |
| 1.08 | 0.616 | 1.137 | 0.685 | 0.824 |
| 1.64 | 0.604 | 1.132 | 0.681 | 1.345 |
| 2.21 | 0.583 | 1.127 | 0.678 | 1.471 |
| 2.91 | 0.534 | 1.090 | 0.680 | 1.243 |
| 3.60 | 0.520 | 1.066 | 0.680 | 0.955 |
| 4.28 | 0.509 | 1.044 | 0.678 | 0.351 |
| 4.96 | 0.497 | 1.014 | 0.674 | 0.227 |

Hop 32 takes the ion from the site of atom 19 in cell [0 0 0] to that of atom 15. At the highest image its neighbours are Se at 1.79, Ta at 2.00, O at 2.35, O at 2.57, Ta at 2.65, O at 2.66 Å. The tries that converged had saddles at 1.331, 1.331 and 1.331 eV.

| Path (Å) | x | y | z | Energy (eV) |
| --- | --- | --- | --- | --- |
| 0.00 | 0.849 | 0.512 | 0.280 | 0.521 |
| 1.19 | 0.824 | 0.485 | 0.324 | 0.856 |
| 2.38 | 0.803 | 0.460 | 0.367 | 1.124 |
| 3.55 | 0.804 | 0.461 | 0.366 | 1.039 |
| 4.69 | 0.773 | 0.500 | 0.400 | 1.331 |
| 5.38 | 0.740 | 0.527 | 0.450 | 1.020 |
| 6.08 | 0.710 | 0.548 | 0.498 | 0.553 |
| 6.77 | 0.701 | 0.552 | 0.541 | 0.300 |
| 7.46 | 0.705 | 0.549 | 0.573 | 0.226 |

Hop 33 takes the ion from the site of atom 17 in cell [0 0 −1] to that of atom 5. At the highest image its neighbours are Ta at 1.79, O at 2.61, O at 2.69, O at 2.79, O at 2.81, Ta at 2.92 Å. The tries that converged had saddles at 1.644, 1.644 and 1.641 eV.

| Path (Å) | x | y | z | Energy (eV) |
| --- | --- | --- | --- | --- |
| 0.00 | 0.679 | 0.626 | -0.042 | 0.739 |
| 0.43 | 0.662 | 0.636 | -0.035 | 0.781 |
| 0.88 | 0.630 | 0.651 | -0.024 | 0.986 |
| 1.32 | 0.585 | 0.656 | -0.004 | 1.451 |
| 1.75 | 0.541 | 0.660 | 0.018 | 1.641 |
| 2.24 | 0.489 | 0.672 | 0.045 | 1.448 |
| 2.73 | 0.450 | 0.681 | 0.068 | 1.117 |
| 3.21 | 0.437 | 0.679 | 0.082 | 0.984 |
| 3.72 | 0.436 | 0.676 | 0.092 | 0.962 |

Hop 35 takes the ion from the site of atom 17 in cell [0 0 −1] to that of atom 2. At the highest image its neighbours are Ta at 1.77, O at 2.75, O at 2.94, O at 2.95, Ta at 3.01, O at 3.03 Å. The tries that converged had saddles at 1.965, 1.965 and 1.965 eV.

| Path (Å) | x | y | z | Energy (eV) |
| --- | --- | --- | --- | --- |
| 0.00 | 0.756 | 0.580 | -0.078 | 0.007 |
| 0.84 | 0.771 | 0.574 | -0.079 | 0.211 |
| 1.69 | 0.775 | 0.571 | -0.077 | 0.505 |
| 2.56 | 0.773 | 0.568 | -0.073 | 0.875 |
| 3.45 | 0.770 | 0.560 | -0.070 | 1.020 |
| 4.32 | 0.783 | 0.531 | -0.062 | 1.251 |
| 5.20 | 0.813 | 0.418 | -0.028 | 1.965 |
| 6.28 | 0.858 | 0.270 | 0.035 | 1.327 |
| 7.37 | 0.869 | 0.196 | 0.085 | 0.963 |

Hop 36 takes the ion from the site of atom 10 in cell [0 −1 0] to that of atom 7. At the highest image its neighbours are Ta at 1.90, Se at 2.22, O at 2.64, Ta at 2.69, O at 2.78, O at 2.81 Å. The tries that converged had saddles at 2.037, 2.039 and 2.038 eV.

| Path (Å) | x | y | z | Energy (eV) |
| --- | --- | --- | --- | --- |
| 0.00 | 0.026 | -0.202 | 0.964 | 1.100 |
| 0.58 | 0.028 | -0.185 | 0.951 | 1.158 |
| 1.17 | 0.031 | -0.161 | 0.932 | 1.340 |
| 1.75 | 0.044 | -0.128 | 0.908 | 1.697 |
| 2.33 | 0.079 | -0.093 | 0.888 | 2.037 |
| 3.01 | 0.117 | -0.049 | 0.870 | 1.671 |
| 3.69 | 0.140 | -0.015 | 0.867 | 1.402 |
| 4.36 | 0.149 | 0.002 | 0.866 | 1.326 |
| 5.02 | 0.151 | 0.012 | 0.865 | 1.277 |

Hop 40 takes the ion from the site of atom 19 in cell [−1 0 0] to that of atom 18. At the highest image its neighbours are Ta at 1.76, O at 2.65, O at 2.74, O at 2.78, Ta at 2.89, O at 2.91 Å. The tries that converged had saddles at 1.844, 1.844 and 1.844 eV.

| Path (Å) | x | y | z | Energy (eV) |
| --- | --- | --- | --- | --- |
| 0.00 | -0.139 | 0.524 | 0.264 | 1.034 |
| 0.62 | -0.136 | 0.540 | 0.259 | 1.077 |
| 1.23 | -0.115 | 0.568 | 0.256 | 1.441 |
| 1.84 | -0.072 | 0.600 | 0.265 | 1.844 |
| 2.44 | -0.028 | 0.637 | 0.274 | 1.617 |
| 3.05 | 0.008 | 0.680 | 0.277 | 1.087 |
| 3.67 | 0.039 | 0.712 | 0.285 | 0.478 |
| 4.30 | 0.062 | 0.725 | 0.300 | 0.249 |
| 4.94 | 0.080 | 0.734 | 0.309 | 0.225 |

Hop 41 takes the ion from the site of atom 8 in cell [0 1 0] to that of atom 3. At the highest image its neighbours are Ta at 1.96, O at 2.42, O at 2.48, O at 2.66, Se at 2.79, O at 2.99 Å. The tries that converged had saddles at 2.905, 2.905 and 2.905 eV.

| Path (Å) | x | y | z | Energy (eV) |
| --- | --- | --- | --- | --- |
| 0.00 | 0.745 | 1.149 | 0.721 | 1.438 |
| 0.71 | 0.693 | 1.169 | 0.721 | 1.532 |
| 1.40 | 0.660 | 1.167 | 0.732 | 2.741 |
| 2.09 | 0.657 | 1.143 | 0.762 | 2.754 |
| 2.76 | 0.641 | 1.114 | 0.825 | 2.905 |
| 3.29 | 0.614 | 1.096 | 0.876 | 2.694 |
| 3.81 | 0.594 | 1.067 | 0.927 | 0.790 |
| 4.32 | 0.588 | 1.020 | 0.960 | 0.293 |
| 4.83 | 0.597 | 0.987 | 0.987 | 0.227 |

Hop 44 takes the ion from the site of atom 12 in cell [0 0 0] to that of atom 6. At the highest image its neighbours are Se at 1.72, Ta at 1.97, O at 2.52, O at 2.63, O at 2.79, O at 2.85 Å.

| Path (Å) | x | y | z | Energy (eV) |
| --- | --- | --- | --- | --- |
| 0.00 | 0.275 | 0.443 | 0.802 | 1.221 |
| 1.12 | 0.254 | 0.409 | 0.778 | 1.387 |
| 2.23 | 0.235 | 0.397 | 0.699 | 1.727 |
| 3.34 | 0.209 | 0.396 | 0.640 | 1.866 |
| 4.43 | 0.166 | 0.370 | 0.596 | 2.017 |
| 5.52 | 0.154 | 0.349 | 0.574 | 1.614 |
| 6.60 | 0.174 | 0.343 | 0.555 | 0.740 |
| 7.67 | 0.165 | 0.340 | 0.559 | 1.826 |
| 8.73 | 0.163 | 0.339 | 0.559 | 3.098 |

Hop 45 takes the ion from the site of atom 18 in cell [1 0 0] to that of atom 11. At the highest image its neighbours are Ta at 1.90, Ta at 1.96, O at 2.68, O at 2.70, O at 2.73, O at 2.78 Å. The tries that converged had saddles at 2.655, 2.655 and 2.656 eV.

| Path (Å) | x | y | z | Energy (eV) |
| --- | --- | --- | --- | --- |
| 0.00 | 1.080 | 0.744 | 0.312 | 1.881 |
| 0.50 | 1.078 | 0.745 | 0.312 | 1.997 |
| 1.01 | 1.077 | 0.744 | 0.312 | 2.371 |
| 1.51 | 1.076 | 0.745 | 0.312 | 2.655 |
| 2.94 | 1.079 | 0.748 | 0.310 | 0.142 |
| 4.37 | 0.999 | 0.792 | 0.279 | 0.967 |
| 5.79 | 0.879 | 0.862 | 0.271 | 1.425 |
| 7.19 | 0.784 | 0.886 | 0.299 | 1.408 |
| 8.59 | 0.678 | 0.913 | 0.327 | 1.033 |

Hop 46 takes the ion from the site of atom 7 in cell [1 0 −1] to that of atom 2. At the highest image its neighbours are Ta at 1.95, O at 2.19, O at 2.52, O at 2.72, Ta at 2.87, O at 2.88 Å. The tries that converged had saddles at 3.670, 3.689 and 3.663 eV.

| Path (Å) | x | y | z | Energy (eV) |
| --- | --- | --- | --- | --- |
| 0.00 | 1.160 | 0.086 | -0.138 | 0.004 |
| 0.80 | 1.149 | 0.102 | -0.133 | 0.195 |
| 1.59 | 1.136 | 0.118 | -0.123 | 0.492 |
| 2.38 | 1.094 | 0.145 | -0.074 | 2.278 |
| 3.17 | 1.055 | 0.174 | -0.011 | 3.663 |
| 4.14 | 0.999 | 0.186 | 0.029 | 3.235 |
| 5.11 | 0.960 | 0.185 | 0.058 | 2.147 |
| 6.07 | 0.916 | 0.166 | 0.082 | 1.310 |
| 7.03 | 0.888 | 0.150 | 0.107 | 1.101 |

Hop 48 takes the ion from the site of atom 15 in cell [−1 0 0] to that of atom 6. At the highest image its neighbours are Se at 1.92, Se at 1.99, Ta at 2.17, O at 2.57, O at 2.63, O at 2.74 Å. The tries that converged had saddles at 1.221, 1.221 and 1.220 eV.

| Path (Å) | x | y | z | Energy (eV) |
| --- | --- | --- | --- | --- |
| 0.00 | 0.021 | 0.326 | 0.566 | 1.220 |
| 0.37 | 0.041 | 0.324 | 0.564 | 1.220 |
| 0.75 | 0.071 | 0.331 | 0.563 | 1.188 |
| 1.13 | 0.099 | 0.337 | 0.562 | 1.130 |
| 1.53 | 0.113 | 0.340 | 0.561 | 1.094 |
| 1.91 | 0.120 | 0.341 | 0.560 | 0.999 |
| 2.28 | 0.123 | 0.342 | 0.560 | 0.824 |
| 2.64 | 0.127 | 0.342 | 0.561 | 0.570 |
| 2.99 | 0.133 | 0.342 | 0.563 | 0.520 |

A hop's forward barrier is its saddle less its start, and its backward one the saddle less its end. The last column is the furthest that any other atom ends from where it began, which is large when the hop rearranges its surroundings.

| Hop | Length (Å) | Start (eV) | Saddle (eV) | End (eV) | Forward (eV) | Back (eV) | Steps | Others move (Å) |
| --- | --- | --- | --- | --- | --- | --- | --- | --- |
| 1 | 1.21 | did not converge |  |  |  |  |  |  |
| 2 | 2.47 | did not converge |  |  |  |  |  |  |
| 3 | 2.53 | 0.487 | 1.575 | 1.221 | 1.087 | 0.353 | 202 | 2.40 |
| 4 | 2.55 | 0.227 | 1.207 | 0.521 | 0.980 | 0.686 | 77 | 1.51 |
| 5 | 2.56 | 0.226 | 1.040 | 0.219 | 0.814 | 0.821 | 149 | 1.25 |
| 6 | 2.56 | 0.220 | ends merged | 0.225 |  |  |  | 0.45 |
| 7 | 2.58 | 1.716 | 2.352 | 0.008 | 0.636 | 2.344 | 85 | 2.58 |
| 8 | 2.61 | did not converge |  |  |  |  |  |  |
| 9 | 2.61 | 0.488 | 1.177 | 1.101 | 0.689 | 0.076 | 85 | 1.31 |
| 10 | 2.62 | 1.219 | 2.053 | 1.100 | 0.834 | 0.953 | 89 | 2.00 |
| 11 | 2.62 | 1.715 | 2.655 | 1.881 | 0.940 | 0.775 | 177 | 0.37 |
| 12 | 2.62 | 3.098 | 3.119 | 1.315 | 0.021 | 1.804 | 243 | 0.34 |
| 13 | 2.63 | did not converge |  |  |  |  |  |  |
| 14 | 2.64 | 0.581 | 1.265 | 0.519 | 0.684 | 0.746 | 117 | 0.72 |
| 15 | 2.64 | did not converge |  |  |  |  |  |  |
| 16 | 2.65 | did not converge |  |  |  |  |  |  |
| 17 | 2.65 | did not converge |  |  |  |  |  |  |
| 18 | 2.66 | 0.997 | 2.454 | 0.521 | 1.458 | 1.933 | 253 | 1.89 |
| 19 | 2.69 | 0.995 | 3.514 | 3.063 | 2.520 | 0.451 | 179 | 1.45 |
| 20 | 2.69 | 1.716 | 2.098 | 0.739 | 0.382 | 1.359 | 243 | 0.86 |
| 21 | 2.69 | 0.962 | 2.006 | 0.223 | 1.043 | 1.783 | 84 | 1.34 |
| 22 | 2.70 | did not converge |  |  |  |  |  |  |
| 23 | 2.70 | did not converge |  |  |  |  |  |  |
| 24 | 2.70 | 0.993 | 3.874 | 1.880 | 2.881 | 1.993 | 118 | 1.90 |
| 25 | 2.70 | did not converge |  |  |  |  |  |  |
| 26 | 2.71 | did not converge |  |  |  |  |  |  |
| 27 | 2.71 | 1.881 | 3.376 | 0.521 | 1.495 | 2.855 | 281 | 0.76 |
| 28 | 2.72 | 0.738 | 1.927 | 1.034 | 1.189 | 0.894 | 94 | 0.84 |
| 29 | 2.72 | did not converge |  |  |  |  |  |  |
| 30 | 2.72 | 0.005 | 1.874 | 1.034 | 1.869 | 0.840 | 107 | 2.65 |
| 31 | 2.73 | 0.487 | 1.471 | 0.227 | 0.984 | 1.244 | 184 | 0.95 |
| 32 | 2.73 | 0.521 | 1.331 | 0.226 | 0.810 | 1.105 | 380 | 1.29 |
| 33 | 2.73 | 0.739 | 1.641 | 0.962 | 0.902 | 0.679 | 96 | 0.88 |
| 34 | 2.74 | did not converge |  |  |  |  |  |  |
| 35 | 2.75 | 0.007 | 1.965 | 0.963 | 1.958 | 1.002 | 117 | 2.79 |
| 36 | 2.75 | 1.100 | 2.037 | 1.277 | 0.937 | 0.760 | 127 | 1.41 |
| 37 | 2.75 | did not converge |  |  |  |  |  |  |
| 38 | 2.76 | did not converge |  |  |  |  |  |  |
| 39 | 2.76 | did not converge |  |  |  |  |  |  |
| 40 | 2.77 | 1.034 | 1.844 | 0.225 | 0.810 | 1.619 | 163 | 1.11 |
| 41 | 2.78 | 1.438 | 2.905 | 0.227 | 1.466 | 2.677 | 175 | 1.09 |
| 42 | 2.78 | did not converge |  |  |  |  |  |  |
| 43 | 2.79 | did not converge |  |  |  |  |  |  |
| 44 | 2.79 | 1.221 | 3.098 | 3.098 | 1.876 | 0.000 | 288 | 1.99 |
| 45 | 2.81 | 1.881 | 2.655 | 1.033 | 0.775 | 1.622 | 393 | 0.62 |
| 46 | 2.82 | 0.004 | 3.663 | 1.101 | 3.659 | 2.562 | 164 | 2.63 |
| 47 | 2.82 | did not converge |  |  |  |  |  |  |
| 48 | 2.82 | 1.220 | 1.220 | 0.520 | 0.000 | 0.700 | 156 | 1.48 |

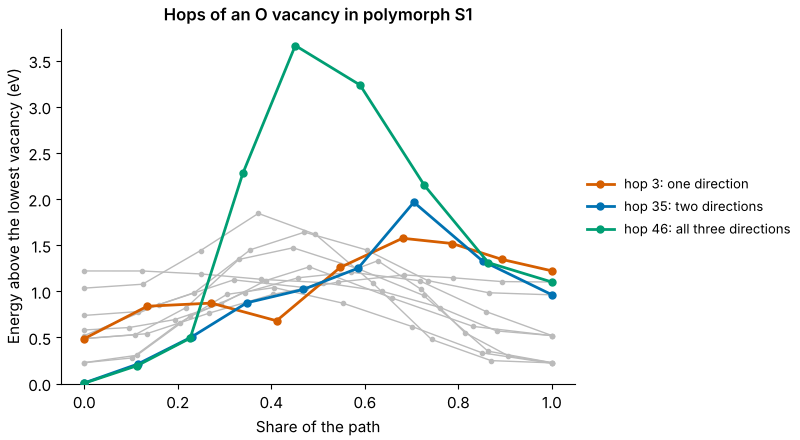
The energy along the ten lowest hops of an O vacancy in polymorph S1, and 2 more that open a way across, with a point for each image of the band. Those whose ends merged are left out. The coloured ones are those that first open a way across the crystal.

The ends also give a vacancy's energy on each kind of site. Where the lowest and highest differ, the vacancy can relax in more than one way.

| Atoms | Lowest end (eV) | Highest end (eV) |
| --- | --- | --- |
| 2 | 0.004 | 0.008 |
| 13 | 0.219 | 0.581 |
| 19 | 0.223 | 0.226 |
| 8 | 0.226 | 0.227 |
| 4 | 0.487 | 0.488 |
| 15 | 0.519 | 0.521 |
| 5 | 0.738 | 0.739 |
| 17 | 0.962 | 0.963 |
| 9 | 0.993 | 0.997 |
| 18 | 1.033 | 1.034 |
| 7 | 1.100 | 1.101 |
| 6 | 1.219 | 1.221 |
| 10 | 1.277 | 1.277 |
| 14 | 1.315 | 1.315 |
| 3 | 1.438 | 1.438 |
| 1 | 1.715 | 1.716 |
| 11 | 1.880 | 1.881 |
| 12 | 3.063 | 3.098 |

An easy hop may only rattle a vacancy between two sites. So the hops and their copies under the symmetry were added in order of their saddles, until they joined a site to its own image in another cell. That saddle, measured from the lowest vacancy, is the barrier to crossing the crystal.

| Crosses | Barrier (eV) | Set by hop |
| --- | --- | --- |
| along [1 0 0] | 1.575 | 3 |
| within the (0 0 1) planes | 1.965 | 35 |
| in all three directions | 3.663 | 46 |

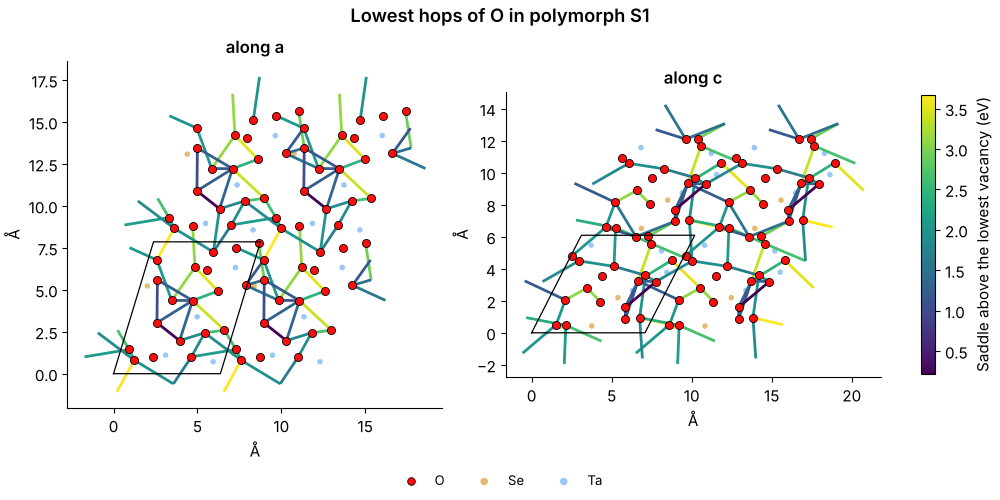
The O sites of polymorph S1 (outlined) and the hops between them whose saddles lie at most 3.66 eV above the lowest vacancy, drawn as straight lines and coloured by that height. They cross the crystal in all three directions. The black outline is the smallest cell (a, b, c = 7.08, 7.10, 8.21 Å; α, β, γ = 74°, 89°, 64°), whose axes needn't be the conventional cell's. Hops that overlap in projection may lie at different depths. Some lines join two sites that share one split vacancy.

A vacancy's strain and charge reach its images, so the limiting hops were found again in 3×3×3 cells (702 sites, 18.3 Å wide). The largest of the changes in a hop's forward barrier, its backward barrier and its saddle's height above the band's lowest point is taken as the error, or 0.01 eV if it's less.

| Hop | The band's energies in the larger box (eV) | Forward and back there (eV) | In the first box (eV) |
| --- | --- | --- | --- |
| 3 | 0.000, 0.055, -0.273, -0.156, 0.608, 0.440, 0.284, 0.528, 0.473 | 0.608, 0.135 | 1.087, 0.353 |
| 35 | 0.000, 0.048, 0.224, 0.806, 1.016, 0.871, 0.498, 0.203, 0.145 | 1.016, 0.871 | 1.958, 1.002 |
| 46 | 0.000, 0.046, 0.207, 0.641, 1.512, 1.871, 0.747, 0.120, -0.039 | 1.871, 1.910 | 3.659, 2.562 |

In hops 3, 35 and 46 the difference between the ends, or the band's dip below its start, changes by over 0.1 eV, so the vacancy relaxed differently in the larger box.

An O vacancy crosses the crystal along [1 0 0] over 1.57 ± 0.48 eV, within the (0 0 1) planes over 1.97 ± 0.94 eV and in all three directions over 3.66 ± 1.79 eV. The error is the change in the limiting hop's own barrier in a larger box,
  though a way in more directions may need an earlier row's hop too, and share its error. It leaves out any change in that hop's height above the lowest vacancy, and the potential's own error. Of the 48 bands, 19 did not converge and are left out, so an easier way may exist.

With no vacancies put in, the molecular dynamics of the perfect crystal resolved a D for O at 1800 K (only as an upper limit at 1800 K). At 1800 K it was at most 2.2 × 10⁻⁷ cm²/s, with 14 of 152 atoms beyond 2 Å and 0 beyond 6 Å. Of the other atoms 0% went beyond 2 Å.

No run with vacancies was made.

O has a bond to O at 2 of its 19 sites, so the cell's charge, taken from its nominal one, needn't be that of a vacancy there.
